# Field gradients at the nuclei: TiSi3PbSe9, polymorph F2

The nominal charges in TiSi3PbSe9 are Ti +4, Si +4, Pb +2 and Se -2.

A nucleus with a spin above 1/2 isn't spherical, so its energy depends on its direction in the gradient of the electric field at its site. That gradient is a traceless tensor, zero at a cubic site, and comes mostly from the atom's own p and d electrons close to the nucleus. It is therefore a sensitive mark of how a site is bonded. Its principal values are ordered so that |Vxx| ≤ |Vyy| ≤ |Vzz|, and it is described by Vzz and the asymmetry η = |Vxx − Vyy|/|Vzz|. The sign of Vzz means little where η is near 1.

VASP finds the tensor from the all-electron density that the PAW method rebuilds inside each atom. The structures are held as they were relaxed in r²SCAN+rVV10, and the dispersion term, which hardly touches the density, is left out here. Each run is made in r²SCAN and again in LAK, a meta-GGA of another design, and the difference is the error bar. Each functional has its own zero of total energy, so the two energies can't be compared. The bar shows how far a value hangs on the functional, and leaves out the error of the structure, vibrations and spin–orbit coupling. Like atoms' values are averaged. A gradient under 0.005×10²¹ V/m² is within the numerical noise, and gets no η or coupling.

The coupling C_Q = eQVzz/h sets the levels of H = h C_Q [3Iz² − I(I + 1) + η(Ix² − Iy²)]/(4I(2I − 1)), whose transitions in no magnetic field are the lines of quadrupole resonance. Nuclear constants, which are inputs: ⁴⁹Ti, spin 7/2, Q = 247 mb. The usual NMR nuclei of Si, Se, Pb have no quadrupole moment, so their gradients split no NMR line.

Ordering of polymorph F2: F2-1, P-1, 56 atoms, standing for orderings with 100% of the polymorph's weight at 300 K. Taken as metals: TiSe2.

For reference, SiSe2, SiPb2Se4 and TiSe2 are relaxed in the same way and put through the same calculation. They made up the lowest mixture of competing phases at 0 K in the learned potential of the structure search. DFT may favour another mixture, so a sample that split could hold other phases, with other spectra.

## TiSi3PbSe9, polymorph F2, ordering F2-1

Within 0.02 Å its space group is P-1, and its cell of 56 atoms has these vectors in Å, which fix x, y and z: a₁ = (6.1358, 0.0130, -0.0010); a₂ = (0.5585, 14.6448, -0.0139); a₃ = (0.5617, 1.6803, 16.5720). Each atom's number in VASP's tables for this cell (a supercell has its own), its site and its fractional coordinates are:

```
  1 Si1   0.48095 0.84285 0.94517
  2 Si2   0.29538 0.67934 0.03186
  3 Si3   0.96456 0.91908 0.83667
  4 Si4   0.81227 0.59633 0.13967
  5 Si5   0.75680 0.68977 0.33055
  6 Si6   0.04074 0.80034 0.65937
  7 Si2   0.70462 0.32066 0.96814
  8 Si1   0.51905 0.15715 0.05483
  9 Si4   0.18773 0.40367 0.86033
 10 Si3   0.03545 0.08092 0.16333
 11 Si6   0.95926 0.19966 0.34063
 12 Si5   0.24320 0.31023 0.66945
 13 Ti1   0.19042 0.70241 0.44960
 14 Ti2   0.61469 0.77781 0.54064
 15 Ti2   0.38531 0.22219 0.45936
 16 Ti1   0.80958 0.29759 0.55040
 17 Se1   0.47584 0.62477 0.52884
 18 Se2   0.32259 0.85622 0.46401
 19 Se3   0.40848 0.80003 0.67572
 20 Se4   0.33181 0.82193 0.07278
 21 Se5   0.95063 0.67599 0.59706
 22 Se6   0.81551 0.89735 0.96467
 23 Se7   0.44678 0.70032 0.90447
 24 Se8   0.31887 0.95735 0.86006
 25 Se9   0.38941 0.68715 0.31416
 26 Se10  0.90754 0.78067 0.78955
 27 Se11  0.84708 0.80848 0.39906
 28 Se12  0.88322 0.72516 0.20031
 29 Se13  0.11071 0.53733 0.78986
 30 Se14  0.86070 0.91228 0.57843
 31 Se15  0.94171 0.57330 0.40601
 32 Se16  0.45647 0.56174 0.11315
 33 Se17  0.12190 0.95437 0.24164
 34 Se18  0.95631 0.63044 0.01197
 35 Se2   0.67741 0.14378 0.53599
 36 Se1   0.52416 0.37523 0.47116
 37 Se9   0.61059 0.31285 0.68584
 38 Se7   0.55322 0.29968 0.09553
 39 Se11  0.15292 0.19152 0.60094
 40 Se18  0.04369 0.36956 0.98803
 41 Se4   0.66819 0.17807 0.92722
 42 Se16  0.54353 0.43826 0.88686
 43 Se3   0.59152 0.19997 0.32427
 44 Se12  0.11678 0.27484 0.79969
 45 Se5   0.04937 0.32401 0.40294
 46 Se10  0.09246 0.21933 0.21045
 47 Se17  0.87810 0.04563 0.75836
 48 Se15  0.05829 0.42670 0.59399
 49 Se14  0.13930 0.08772 0.42157
 50 Se8   0.68113 0.04265 0.13994
 51 Se13  0.88929 0.46267 0.21014
 52 Se6   0.18449 0.10265 0.03533
 53 Pb1   0.50946 0.00006 0.67763
 54 Pb2   0.26925 0.49235 0.29458
 55 Pb2   0.73075 0.50765 0.70542
 56 Pb1   0.49054 0.99994 0.32237
```

| Site | Atoms in the cell | Neighbours (within 1.2 times either atom's nearest, as they are or scaled by covalent radii, with no atom but hydrogen between; a cation among anions lists only those) |
| --- | --- | --- |
| Si1 | 2 | 4 Se at 2.28–2.30 Å |
| Si2 | 2 | 4 Se at 2.27–2.29 Å |
| Si3 | 2 | 4 Se at 2.21–2.32 Å |
| Si4 | 2 | 4 Se at 2.22–2.33 Å |
| Si5 | 2 | 4 Se at 2.27–2.30 Å |
| Si6 | 2 | 4 Se at 2.28–2.29 Å |
| Ti1 | 2 | 6 Se at 2.41–2.82 Å |
| Ti2 | 2 | 6 Se at 2.42–2.72 Å |
| Se1 | 2 | 2 Ti at 2.41–2.46 Å |
| Se2 | 2 | 2 Ti at 2.42–2.46 Å; 1 Pb at 3.17 Å |
| Se3 | 2 | 1 Si at 2.28 Å; 1 Ti at 2.59 Å; 1 Pb at 3.02 Å |
| Se4 | 2 | 2 Si at 2.28 Å |
| Se5 | 2 | 1 Si at 2.28 Å; 2 Ti at 2.64–2.82 Å; 1 Pb at 3.22 Å |
| Se6 | 2 | 2 Si at 2.28–2.29 Å |
| Se7 | 2 | 2 Si at 2.28–2.29 Å |
| Se8 | 2 | 2 Si at 2.30–2.32 Å; 1 Pb at 3.23 Å |
| Se9 | 2 | 1 Si at 2.28 Å; 1 Ti at 2.56 Å; 1 Pb at 3.03 Å |
| Se10 | 2 | 2 Si at 2.29 Å |
| Se11 | 2 | 1 Si at 2.27 Å; 2 Ti at 2.67–2.72 Å |
| Se12 | 2 | 2 Si at 2.29 Å |
| Se13 | 2 | 1 Si at 2.22 Å; 1 Pb at 2.83 Å |
| Se14 | 2 | 1 Si at 2.29 Å; 1 Ti at 2.67 Å; 1 Pb at 3.00 Å |
| Se15 | 2 | 1 Si at 2.30 Å; 1 Ti at 2.65 Å; 1 Pb at 2.98 Å |
| Se16 | 2 | 2 Si at 2.29–2.33 Å; 1 Pb at 3.28 Å |
| Se17 | 2 | 1 Si at 2.21 Å; 1 Pb at 2.81 Å |
| Se18 | 2 | 2 Si at 2.27–2.29 Å |
| Pb1 | 2 | 5 Se at 2.81–3.23 Å |
| Pb2 | 2 | 5 Se at 2.83–3.28 Å |

The main run is in r²SCAN, on a 4×2×2 mesh of k-points. Its settings, its last cycles and its gradients are:

```
ENCUT = 600
LASPH = True
EDIFF = 1.12e-05
ISMEAR = 0
SIGMA = 0.03
METAGGA = R2SCAN
LEFG = True

       N       E                     dE             d eps       ncg     rms          rms(c)
DAV:   9    -0.942114952826E+03    0.23061E-03   -0.11905E-03  9744   0.198E-01    0.335E-02
DAV:  10    -0.942114982838E+03   -0.30012E-04   -0.32252E-04  9336   0.563E-02    0.195E-02
DAV:  11    -0.942114980013E+03    0.28249E-05   -0.20578E-05  5224   0.365E-02
   1 F= -.94211498E+03 E0= -.94211498E+03  d E =-.252696E-13

Electric field gradients (V/A^2)
---------------------------------------------------------------------
 ion       V_xx      V_yy      V_zz      V_xy      V_xz      V_yz
---------------------------------------------------------------------
   1       2.605    -1.756    -0.849    -7.676    -0.352    -2.091
   2       0.328    -2.059     1.731    -6.732    -1.290    -1.219
   3      15.267    -8.600    -6.667     1.727    -1.446    15.614
   4      17.761   -12.367    -5.394    -0.714    -1.338    14.599
   5      -2.432     3.911    -1.479     2.806    -3.770    -2.981
   6      -4.533     6.210    -1.677     5.903    -3.200    -0.481
   7       0.328    -2.059     1.731    -6.732    -1.290    -1.219
   8       2.605    -1.756    -0.849    -7.676    -0.352    -2.091
   9      17.761   -12.367    -5.394    -0.714    -1.338    14.599
  10      15.267    -8.600    -6.667     1.727    -1.446    15.614
  11      -4.533     6.210    -1.677     5.903    -3.200    -0.481
  12      -2.432     3.911    -1.479     2.806    -3.770    -2.981
  13     -10.037   -11.066    21.103     1.527   -24.818    -0.323
  14      -8.382   -11.333    19.714     3.647   -19.706     3.898
  15      -8.382   -11.333    19.714     3.647   -19.706     3.898
  16     -10.037   -11.066    21.103     1.527   -24.818    -0.323
  17      14.447    -3.818   -10.628     9.460   -32.558    13.171
  18      -2.708     9.011    -6.303    32.525   -36.503    -4.637
  19     227.781   -96.515  -131.267   -12.427    33.632    29.380
  20    -244.555   157.708    86.847   139.778  -150.645   -27.709
  21     -62.883    41.899    20.985    88.593    29.078   119.211
  22     148.999  -259.510   110.511   188.143   -83.941    24.333
  23    -232.069   161.845    70.224   147.347  -157.176   -24.142
  24     151.151   -66.688   -84.464    13.306   138.793  -173.895
  25     223.122  -105.629  -117.493    -8.587    24.851    39.208
  26    -249.133    78.921   170.212   124.940  -118.309   117.824
  27     -39.796    16.058    23.738    53.183    55.999   138.770
  28    -245.215    37.065   208.150   150.062   -76.631    96.030
  29     -22.448    96.627   -74.179    -2.031   119.472  -187.583
  30      31.293    -2.421   -28.872  -115.081   136.076   -96.487
  31      24.738    -0.220   -24.518  -122.585   123.265   -89.339
  32     149.393   -40.708  -108.685     6.010   147.085  -171.818
  33     -21.153    80.963   -59.810     6.978   138.987  -192.878
  34     156.657  -275.809   119.153   186.374   -70.030   -24.222
  35      -2.708     9.011    -6.303    32.525   -36.503    -4.637
  36      14.447    -3.818   -10.628     9.460   -32.558    13.171
  37     223.122  -105.629  -117.493    -8.587    24.851    39.208
  38    -232.069   161.845    70.224   147.347  -157.176   -24.142
  39     -39.796    16.058    23.738    53.183    55.999   138.770
  40     156.657  -275.809   119.153   186.374   -70.030   -24.222
  41    -244.555   157.708    86.847   139.778  -150.645   -27.709
  42     149.393   -40.708  -108.685     6.010   147.085  -171.818
  43     227.781   -96.515  -131.267   -12.427    33.632    29.380
  44    -245.215    37.065   208.150   150.062   -76.631    96.030
  45     -62.883    41.899    20.985    88.593    29.078   119.211
  46    -249.133    78.921   170.212   124.940  -118.309   117.824
  47     -21.153    80.963   -59.810     6.978   138.987  -192.878
  48      24.738    -0.220   -24.518  -122.585   123.265   -89.339
  49      31.293    -2.421   -28.872  -115.081   136.076   -96.487
  50     151.151   -66.688   -84.464    13.306   138.793  -173.895
  51     -22.448    96.627   -74.179    -2.031   119.472  -187.583
  52     148.999  -259.510   110.511   188.143   -83.941    24.333
  53    -215.250   116.038    99.211   -62.714  -171.788   -72.909
  54    -232.967   141.443    91.524   -11.075  -163.828   -93.482
  55    -232.967   141.443    91.524   -11.075  -163.828   -93.482
  56    -215.250   116.038    99.211   -62.714  -171.788   -72.909
```

For an error bar it is repeated in LAK, on a 4×2×2 mesh of k-points. Its settings, its last cycles and its gradients are:

```
ENCUT = 600
LASPH = True
EDIFF = 1.12e-05
ISMEAR = 0
SIGMA = 0.03
METAGGA = LAK
LEFG = True

       N       E                     dE             d eps       ncg     rms          rms(c)
DAV:   9     0.656924889679E+03   -0.10039E-03   -0.27245E-03  9736   0.338E-01    0.581E-02
DAV:  10     0.656924796079E+03   -0.93600E-04   -0.76353E-04  9328   0.110E-01    0.333E-02
DAV:  11     0.656924801475E+03    0.53962E-05   -0.10140E-04  8496   0.449E-02
   1 F= 0.65692480E+03 E0= 0.65692480E+03  d E =-.627008E-38

Electric field gradients (V/A^2)
---------------------------------------------------------------------
 ion       V_xx      V_yy      V_zz      V_xy      V_xz      V_yz
---------------------------------------------------------------------
   1       2.564    -1.609    -0.955    -8.141    -0.348    -1.979
   2       0.179    -1.894     1.714    -7.205    -1.340    -1.007
   3      15.508    -8.453    -7.055     1.332    -1.513    16.286
   4      18.135   -12.346    -5.790    -1.191    -1.476    15.220
   5      -2.516     4.105    -1.589     2.524    -3.791    -3.088
   6      -4.696     6.398    -1.701     5.716    -3.185    -0.495
   7       0.179    -1.894     1.714    -7.205    -1.340    -1.007
   8       2.564    -1.609    -0.955    -8.141    -0.348    -1.979
   9      18.135   -12.346    -5.790    -1.191    -1.476    15.220
  10      15.508    -8.453    -7.055     1.332    -1.513    16.286
  11      -4.696     6.398    -1.701     5.716    -3.185    -0.495
  12      -2.516     4.105    -1.589     2.524    -3.791    -3.088
  13     -10.795   -11.079    21.874     1.380   -25.306    -0.540
  14      -9.364   -10.732    20.096     3.585   -19.997     3.826
  15      -9.364   -10.732    20.096     3.585   -19.997     3.826
  16     -10.795   -11.079    21.874     1.380   -25.306    -0.540
  17      14.747     4.234   -18.981    10.290   -26.070    10.588
  18      -0.014    16.528   -16.515    30.773   -25.485    -3.012
  19     243.838  -111.408  -132.429   -13.513    31.462    30.108
  20    -255.884   165.114    90.770   146.186  -157.454   -27.386
  21     -64.532    47.056    17.476    88.372    38.692   131.643
  22     155.698  -269.347   113.649   195.375   -91.610    22.653
  23    -244.778   170.768    74.010   153.488  -165.842   -23.590
  24     162.175   -66.241   -95.934    13.782   152.600  -181.340
  25     238.738  -120.991  -117.748    -9.107    22.471    38.585
  26    -264.086    83.673   180.413   128.494  -122.812   126.659
  27     -44.380    21.125    23.255    56.949    62.169   149.736
  28    -259.280    39.627   219.653   153.204   -78.864   103.427
  29     -28.595   103.269   -74.674    -6.477   120.261  -196.927
  30      28.169     2.982   -31.151  -114.812   152.008  -106.523
  31      22.877     6.416   -29.293  -124.068   138.628   -97.966
  32     159.775   -40.453  -119.322     5.621   160.158  -176.668
  33     -26.999    86.267   -59.267     1.426   143.407  -201.830
  34     163.132  -285.464   122.332   194.322   -77.469   -26.713
  35      -0.014    16.528   -16.515    30.773   -25.485    -3.012
  36      14.747     4.234   -18.981    10.290   -26.070    10.588
  37     238.738  -120.991  -117.748    -9.107    22.471    38.585
  38    -244.778   170.768    74.010   153.488  -165.842   -23.590
  39     -44.380    21.125    23.255    56.949    62.169   149.736
  40     163.132  -285.464   122.332   194.322   -77.469   -26.713
  41    -255.884   165.114    90.770   146.186  -157.454   -27.386
  42     159.775   -40.453  -119.322     5.621   160.158  -176.668
  43     243.838  -111.408  -132.429   -13.513    31.462    30.108
  44    -259.280    39.627   219.653   153.204   -78.864   103.427
  45     -64.532    47.056    17.476    88.372    38.692   131.643
  46    -264.086    83.673   180.413   128.494  -122.812   126.659
  47     -26.999    86.267   -59.267     1.426   143.407  -201.830
  48      22.877     6.416   -29.293  -124.068   138.628   -97.966
  49      28.169     2.982   -31.151  -114.812   152.008  -106.523
  50     162.175   -66.241   -95.934    13.782   152.600  -181.340
  51     -28.595   103.269   -74.674    -6.477   120.261  -196.927
  52     155.698  -269.347   113.649   195.375   -91.610    22.653
  53    -222.598   118.623   103.975   -63.075  -186.991   -77.939
  54    -239.534   147.160    92.374    -8.714  -179.070   -97.108
  55    -239.534   147.160    92.374    -8.714  -179.070   -97.108
  56    -222.598   118.623   103.975   -63.075  -186.991   -77.939
```

At Ti1, atom 13 of the table, the tensor's principal values are -10.98, -23.87 and 34.85 V/Å². As 1 V/Å² is 10²⁰ V/m², Vzz = 3.485×10²¹ V/m², and η = |-1.098 − (-2.387)|/3.485 = 0.37. Its coupling is C_Q = eQVzz/h = 0.02418 × (247) × (3.485) = 20.816 MHz.

| Site | Atoms | Vzz (10²¹ V/m²) | η |
| --- | --- | --- | --- |
| Si1 | 2 | +0.851 ± 0.046 | 0.89 ± 0.03 |
| Si2 | 2 | -0.802 ± 0.038 | 0.49 ± 0.04 |
| Si3 | 2 | -2.341 ± 0.075 | 0.32 ± 0.02 |
| Si4 | 2 | -2.389 ± 0.075 | 0.50 ± 0.01 |
| Si5 | 2 | +0.710 ± 0.001 | 0.62 ± 0.03 |
| Si6 | 2 | +0.911 ± 0.002 | 0.82 ± <0.01 |
| Ti1 | 2 | +3.485 ± 0.083 | 0.37 ± 0.01 |
| Ti2 | 2 | +2.995 ± 0.034 | 0.41 ± 0.02 |
| Se1 | 2 | -4.020 ± 0.222 | 0.83 ± 0.27 |
| Se2 | 2 | +5.091 ± 0.520 | 0.91 ± 0.13 |
| Se3 | 2 | +23.119 ± 1.560 | 0.31 ± 0.04 |
| Se4 | 2 | -33.308 ± 1.555 | 0.46 ± 0.01 |
| Se5 | 2 | +18.135 ± 1.587 | 0.40 ± 0.11 |
| Se6 | 2 | -33.937 ± 1.263 | 0.51 ± 0.03 |
| Se7 | 2 | -33.210 ± 1.766 | 0.50 ± 0.01 |
| Se8 | 2 | -27.905 ± 1.779 | 0.66 ± 0.02 |
| Se9 | 2 | +22.503 ± 1.525 | 0.36 ± 0.03 |
| Se10 | 2 | -33.662 ± 1.677 | 0.50 ± 0.02 |
| Se11 | 2 | +18.522 ± 1.565 | 0.28 ± 0.01 |
| Se12 | 2 | -33.216 ± 1.455 | 0.51 ± 0.03 |
| Se13 | 2 | -24.193 ± 0.787 | 0.95 ± 0.03 |
| Se14 | 2 | +23.538 ± 1.635 | 0.18 ± 0.08 |
| Se15 | 2 | +22.689 ± 1.642 | 0.12 ± 0.06 |
| Se16 | 2 | -28.332 ± 1.548 | 0.67 ± 0.02 |
| Se17 | 2 | -25.677 ± 0.684 | 0.87 ± 0.06 |
| Se18 | 2 | -34.505 ± 1.289 | 0.53 ± 0.03 |
| Pb1 | 2 | -30.877 ± 1.704 | 0.29 ± 0.02 |
| Pb2 | 2 | -30.622 ± 1.633 | 0.53 ± <0.01 |

| Site | Nucleus | C_Q (MHz) | Lines with no applied or hyperfine field (MHz) |
| --- | --- | --- | --- |
| Ti1 | ⁴⁹Ti | +20.82 ± 0.50 | 2.09, 2.81, 4.40 |
| Ti2 | ⁴⁹Ti | +17.88 ± 0.20 | 1.89, 2.40, 3.77 |

## SiSe2, a competing phase

Within 0.02 Å its space group is P21/c, and its cell of 12 atoms has these vectors in Å, which fix x, y and z: a₁ = (-1.4478, 0.0000, 5.9823); a₂ = (6.4617, 0.0000, 0.0511); a₃ = (0.0000, 8.2633, 0.0000). Each atom's number in VASP's tables for this cell (a supercell has its own), its site and its fractional coordinates are:

```
  1 Si1   0.61835 0.12289 0.36507
  2 Si1   0.88165 0.87711 0.86507
  3 Si1   0.38165 0.87711 0.63493
  4 Si1   0.11835 0.12289 0.13493
  5 Se1   0.51132 0.23610 0.60879
  6 Se1   0.98868 0.76389 0.10879
  7 Se1   0.48868 0.76390 0.39121
  8 Se1   0.01132 0.23610 0.89121
  9 Se2   0.49580 0.25612 0.13621
 10 Se2   0.00420 0.74388 0.63621
 11 Se2   0.50420 0.74388 0.86379
 12 Se2   0.99580 0.25612 0.36379
```

| Site | Atoms in the cell | Neighbours (within 1.2 times either atom's nearest, as they are or scaled by covalent radii, with no atom but hydrogen between; a cation among anions lists only those) |
| --- | --- | --- |
| Si1 | 4 | 4 Se at 2.28–2.29 Å |
| Se1 | 4 | 2 Si at 2.29 Å |
| Se2 | 4 | 2 Si at 2.28–2.29 Å |

The main run is in r²SCAN, on a 4×4×3 mesh of k-points. Its settings, its last cycles and its gradients are:

```
ENCUT = 600
LASPH = True
EDIFF = 2.4e-06
ISMEAR = 0
SIGMA = 0.03
METAGGA = R2SCAN
LEFG = True

       N       E                     dE             d eps       ncg     rms          rms(c)
DAV:   6    -0.155810820942E+03   -0.26421E-04   -0.20018E-04  2264   0.575E-02    0.284E-02
DAV:   7    -0.155810814710E+03    0.62323E-05   -0.90693E-06  2068   0.132E-02    0.175E-02
DAV:   8    -0.155810813758E+03    0.95243E-06   -0.49549E-06  1316   0.850E-03
   1 F= -.15581081E+03 E0= -.15581081E+03  d E =-.839083E-15

Electric field gradients (V/A^2)
---------------------------------------------------------------------
 ion       V_xx      V_yy      V_zz      V_xy      V_xz      V_yz
---------------------------------------------------------------------
   1       1.691    -3.045     1.354     2.043    -4.208    -1.481
   2       1.691    -3.045     1.354    -2.043    -4.208     1.481
   3       1.691    -3.045     1.354     2.043    -4.208    -1.481
   4       1.691    -3.045     1.354    -2.043    -4.208     1.481
   5      76.165   114.121  -190.286    -3.017   139.102  -190.831
   6      76.165   114.121  -190.286     3.017   139.102   190.831
   7      76.165   114.121  -190.286    -3.017   139.102  -190.831
   8      76.165   114.121  -190.286     3.017   139.102   190.831
   9    -211.599    15.005   196.594  -197.721    14.776   106.052
  10    -211.599    15.005   196.594   197.721    14.776  -106.052
  11    -211.599    15.005   196.594  -197.721    14.776   106.052
  12    -211.599    15.005   196.594   197.721    14.776  -106.052
```

For an error bar it is repeated in LAK, on a 4×4×3 mesh of k-points. Its settings, its last cycles and its gradients are:

```
ENCUT = 600
LASPH = True
EDIFF = 2.4e-06
ISMEAR = 0
SIGMA = 0.03
METAGGA = LAK
LEFG = True

       N       E                     dE             d eps       ncg     rms          rms(c)
DAV:   6     0.969141471666E+02   -0.48353E-04   -0.23067E-04  2072   0.716E-02    0.244E-02
DAV:   7     0.969141088379E+02   -0.38329E-04   -0.87982E-05  1932   0.559E-02    0.608E-03
DAV:   8     0.969141104059E+02    0.15680E-05   -0.36434E-06  1576   0.938E-03
   1 F= 0.96914110E+02 E0= 0.96914110E+02  d E =-.425317E-14

Electric field gradients (V/A^2)
---------------------------------------------------------------------
 ion       V_xx      V_yy      V_zz      V_xy      V_xz      V_yz
---------------------------------------------------------------------
   1       2.280    -3.306     1.026     2.244    -4.454    -1.532
   2       2.280    -3.306     1.026    -2.244    -4.454     1.532
   3       2.280    -3.306     1.026     2.244    -4.454    -1.532
   4       2.280    -3.306     1.026    -2.244    -4.454     1.532
   5      80.803   120.192  -200.996    -1.853   145.925  -200.057
   6      80.803   120.192  -200.996     1.853   145.925   200.057
   7      80.803   120.192  -200.996    -1.853   145.925  -200.057
   8      80.803   120.192  -200.996     1.853   145.925   200.057
   9    -219.464    14.720   204.743  -204.065    13.939   114.919
  10    -219.464    14.720   204.743   204.065    13.939  -114.919
  11    -219.464    14.720   204.743  -204.065    13.939   114.919
  12    -219.464    14.720   204.743   204.065    13.939  -114.919
```

At Se2, atom 9 of the table, the tensor's principal values are 75.61, 259.00 and -334.61 V/Å². As 1 V/Å² is 10²⁰ V/m², Vzz = -33.461×10²¹ V/m², and η = |7.561 − (25.900)|/33.461 = 0.55.

| Site | Atoms | Vzz (10²¹ V/m²) | η |
| --- | --- | --- | --- |
| Si1 | 4 | +0.640 ± 0.047 | 0.19 ± <0.01 |
| Se1 | 4 | -32.159 ± 1.689 | 0.47 ± 0.01 |
| Se2 | 4 | -33.461 ± 1.212 | 0.55 ± 0.03 |

## SiPb2Se4, a competing phase

Within 0.02 Å its space group is P21/c, and its cell of 28 atoms has these vectors in Å, which fix x, y and z: a₁ = (0.0000, -7.2594, 0.0000); a₂ = (-8.5397, 0.0000, -0.0409); a₃ = (4.2009, 0.0000, -13.0060). Each atom's number in VASP's tables for this cell (a supercell has its own), its site and its fractional coordinates are:

```
  1 Si1   0.75632 0.70050 0.64296
  2 Si1   0.25632 0.29950 0.85704
  3 Si1   0.24368 0.29950 0.35704
  4 Si1   0.74368 0.70050 0.14296
  5 Se1   0.73582 0.42914 0.55391
  6 Se1   0.23582 0.57086 0.94609
  7 Se1   0.26418 0.57086 0.44609
  8 Se1   0.76418 0.42914 0.05391
  9 Se2   0.97034 0.76682 0.26476
 10 Se2   0.47034 0.23318 0.23524
 11 Se2   0.02966 0.23318 0.73524
 12 Se2   0.52966 0.76682 0.76476
 13 Se3   0.97397 0.24948 0.26872
 14 Se3   0.47397 0.75052 0.23128
 15 Se3   0.02603 0.75052 0.73128
 16 Se3   0.52603 0.24948 0.76872
 17 Se4   0.77279 0.87001 0.04259
 18 Se4   0.27279 0.12999 0.45741
 19 Se4   0.22721 0.12999 0.95741
 20 Se4   0.72721 0.87001 0.54259
 21 Pb1   0.86104 0.05440 0.86139
 22 Pb1   0.36104 0.94560 0.63861
 23 Pb1   0.13896 0.94560 0.13861
 24 Pb1   0.63896 0.05440 0.36139
 25 Pb2   0.85198 0.55491 0.87092
 26 Pb2   0.35198 0.44509 0.62908
 27 Pb2   0.14802 0.44509 0.12908
 28 Pb2   0.64802 0.55491 0.37092
```

| Site | Atoms in the cell | Neighbours (within 1.2 times either atom's nearest, as they are or scaled by covalent radii, with no atom but hydrogen between; a cation among anions lists only those) |
| --- | --- | --- |
| Si1 | 4 | 4 Se at 2.27–2.29 Å |
| Se1 | 4 | 1 Si at 2.27 Å; 2 Pb at 2.96–3.07 Å |
| Se2 | 4 | 1 Si at 2.29 Å; 4 Pb at 2.90–3.53 Å |
| Se3 | 4 | 1 Si at 2.27 Å; 4 Pb at 2.92–3.49 Å |
| Se4 | 4 | 1 Si at 2.29 Å; 3 Pb at 2.95–3.37 Å |
| Pb1 | 4 | 3 Se at 2.90–2.95 Å; 3 Se at 3.37–3.41 Å |
| Pb2 | 4 | 7 Se at 2.96–3.53 Å |

The main run is in r²SCAN, on a 3×3×2 mesh of k-points. Its settings, its last cycles and its gradients are:

```
ENCUT = 600
LASPH = True
EDIFF = 5.6e-06
ISMEAR = 0
SIGMA = 0.03
METAGGA = R2SCAN
LEFG = True

       N       E                     dE             d eps       ncg     rms          rms(c)
DAV:   7    -0.730074296062E+03    0.23606E-05   -0.93440E-05  2880   0.288E-02    0.363E-02
DAV:   8    -0.730074301854E+03   -0.57922E-05   -0.15370E-05  2184   0.163E-02    0.311E-02
DAV:   9    -0.730074298097E+03    0.37573E-05   -0.24882E-05  2352   0.195E-02
   1 F= -.73007430E+03 E0= -.73007430E+03  d E =-.244895E-53

Electric field gradients (V/A^2)
---------------------------------------------------------------------
 ion       V_xx      V_yy      V_zz      V_xy      V_xz      V_yz
---------------------------------------------------------------------
   1       0.794    -0.967     0.174    -0.210    -2.673    -2.548
   2       0.794    -0.967     0.174     0.210    -2.673     2.548
   3       0.794    -0.967     0.174    -0.210    -2.673    -2.548
   4       0.794    -0.967     0.174     0.210    -2.673     2.548
   5     114.856   -79.746   -35.110    52.311   130.908    -2.687
   6     114.856   -79.746   -35.110   -52.311   130.908     2.687
   7     114.856   -79.746   -35.110    52.311   130.908    -2.687
   8     114.856   -79.746   -35.110   -52.311   130.908     2.687
   9     -80.290    44.798    35.491    43.496   -16.670   113.671
  10     -80.290    44.798    35.491   -43.496   -16.670  -113.671
  11     -80.290    44.798    35.491    43.496   -16.670   113.671
  12     -80.290    44.798    35.491   -43.496   -16.670  -113.671
  13     -76.640    77.023    -0.384   -14.507    44.200   119.112
  14     -76.640    77.023    -0.384    14.507    44.200  -119.112
  15     -76.640    77.023    -0.384   -14.507    44.200   119.112
  16     -76.640    77.023    -0.384    14.507    44.200  -119.112
  17      97.955   -82.406   -15.550    59.898  -134.399    -4.341
  18      97.955   -82.406   -15.550   -59.898  -134.399     4.341
  19      97.955   -82.406   -15.550    59.898  -134.399    -4.341
  20      97.955   -82.406   -15.550   -59.898  -134.399     4.341
  21      32.722   -70.132    37.411    -7.663     7.654    62.866
  22      32.722   -70.132    37.411     7.663     7.654   -62.866
  23      32.722   -70.132    37.411    -7.663     7.654    62.866
  24      32.722   -70.132    37.411     7.663     7.654   -62.866
  25       4.723     3.275    -7.998     9.660   -11.893   -29.226
  26       4.723     3.275    -7.998    -9.660   -11.893    29.226
  27       4.723     3.275    -7.998     9.660   -11.893   -29.226
  28       4.723     3.275    -7.998    -9.660   -11.893    29.226
```

For an error bar it is repeated in LAK, on a 3×3×2 mesh of k-points. Its settings, its last cycles and its gradients are:

```
ENCUT = 600
LASPH = True
EDIFF = 5.6e-06
ISMEAR = 0
SIGMA = 0.03
METAGGA = LAK
LEFG = True

       N       E                     dE             d eps       ncg     rms          rms(c)
DAV:   6     0.640136395120E+03   -0.79213E-04   -0.10265E-03  3624   0.130E-01    0.500E-02
DAV:   7     0.640136364948E+03   -0.30172E-04   -0.43714E-04  3200   0.767E-02    0.220E-02
DAV:   8     0.640136361425E+03   -0.35226E-05   -0.45550E-05  2832   0.244E-02
   1 F= 0.64013636E+03 E0= 0.64013636E+03  d E =-.119568-108

Electric field gradients (V/A^2)
---------------------------------------------------------------------
 ion       V_xx      V_yy      V_zz      V_xy      V_xz      V_yz
---------------------------------------------------------------------
   1       0.823    -1.144     0.321    -0.207    -2.638    -3.007
   2       0.823    -1.144     0.321     0.207    -2.638     3.007
   3       0.823    -1.144     0.321    -0.207    -2.638    -3.007
   4       0.823    -1.144     0.321     0.207    -2.638     3.007
   5     127.649   -86.157   -41.493    52.929   143.363    -4.195
   6     127.649   -86.157   -41.493   -52.929   143.363     4.195
   7     127.649   -86.157   -41.493    52.929   143.363    -4.195
   8     127.649   -86.157   -41.493   -52.929   143.363     4.195
   9     -93.264    50.490    42.775    46.759   -18.260   134.811
  10     -93.264    50.490    42.775   -46.759   -18.260  -134.811
  11     -93.264    50.490    42.775    46.759   -18.260   134.811
  12     -93.264    50.490    42.775   -46.759   -18.260  -134.811
  13     -89.257    88.365     0.892   -15.676    48.165   136.502
  14     -89.257    88.365     0.892    15.676    48.165  -136.502
  15     -89.257    88.365     0.892   -15.676    48.165   136.502
  16     -89.257    88.365     0.892    15.676    48.165  -136.502
  17     108.307   -87.842   -20.465    60.610  -147.193    -2.945
  18     108.307   -87.842   -20.465   -60.610  -147.193     2.945
  19     108.307   -87.842   -20.465    60.610  -147.193    -2.945
  20     108.307   -87.842   -20.465   -60.610  -147.193     2.945
  21      35.672   -70.081    34.409    -6.856     7.669    68.926
  22      35.672   -70.081    34.409     6.856     7.669   -68.926
  23      35.672   -70.081    34.409    -6.856     7.669    68.926
  24      35.672   -70.081    34.409     6.856     7.669   -68.926
  25      11.616    -5.094    -6.523     9.598   -12.370   -35.685
  26      11.616    -5.094    -6.523    -9.598   -12.370    35.685
  27      11.616    -5.094    -6.523     9.598   -12.370   -35.685
  28      11.616    -5.094    -6.523    -9.598   -12.370    35.685
```

At Se1, atom 5 of the table, the tensor's principal values are -68.15, -129.60 and 197.75 V/Å². As 1 V/Å² is 10²⁰ V/m², Vzz = 19.775×10²¹ V/m², and η = |-6.815 − (-12.960)|/19.775 = 0.31.

| Site | Atoms | Vzz (10²¹ V/m²) | η |
| --- | --- | --- | --- |
| Si1 | 4 | -0.385 ± 0.037 | 0.96 ± 0.04 |
| Se1 | 4 | +19.775 ± 1.821 | 0.31 ± <0.01 |
| Se2 | 4 | +15.563 ± 2.748 | 0.54 ± 0.04 |
| Se3 | 4 | +16.443 ± 2.445 | 0.54 ± 0.03 |
| Se4 | 4 | +19.699 ± 1.676 | 0.30 ± <0.01 |
| Pb1 | 4 | -9.987 ± 0.511 | 0.34 ± 0.02 |
| Pb2 | 4 | +3.491 ± 0.668 | 0.86 ± 0.01 |

## TiSe2, a competing phase

Within 0.02 Å its space group is P-3m1, and its cell of 3 atoms has these vectors in Å, which fix x, y and z: a₁ = (3.5319, 0.0000, 0.0000); a₂ = (-1.7659, 3.0587, 0.0000); a₃ = (0.0000, 0.0000, 6.1216). Each atom's number in VASP's tables for this cell (a supercell has its own), its site and its fractional coordinates are:

```
  1 Ti1   0.00000 0.00000 0.50000
  2 Se1   0.66667 0.33333 0.74980
  3 Se1   0.33333 0.66667 0.25020
```

| Site | Atoms in the cell | Neighbours (within 1.2 times either atom's nearest, as they are or scaled by covalent radii, with no atom but hydrogen between; a cation among anions lists only those) |
| --- | --- | --- |
| Ti1 | 1 | 6 Se at 2.55 Å |
| Se1 | 2 | 3 Ti at 2.55 Å |

The main run is in r²SCAN, on a 13×13×7 mesh of k-points. Its settings, its last cycles and its gradients are:

```
ENCUT = 600
LASPH = True
EDIFF = 6e-07
ISMEAR = 0
SIGMA = 0.1
METAGGA = R2SCAN
LEFG = True

       N       E                     dE             d eps       ncg     rms          rms(c)
DAV:   6    -0.476942657753E+02   -0.45230E-05   -0.55825E-05  6464   0.519E-02    0.446E-03
DAV:   7    -0.476942664359E+02   -0.66068E-06   -0.60207E-06  7408   0.280E-02    0.287E-03
DAV:   8    -0.476942668368E+02   -0.40088E-06   -0.58100E-07  3521   0.530E-03
   1 F= -.47694267E+02 E0= -.47693254E+02  d E =-.202534E-02

Electric field gradients (V/A^2)
---------------------------------------------------------------------
 ion       V_xx      V_yy      V_zz      V_xy      V_xz      V_yz
---------------------------------------------------------------------
   1      11.674    11.674   -23.348     0.000     0.000     0.000
   2      17.670    17.670   -35.340     0.000     0.000     0.000
   3      17.670    17.670   -35.340     0.000     0.000     0.000
```

For an error bar it is repeated in LAK, on a 13×13×7 mesh of k-points. Its settings, its last cycles and its gradients are:

```
ENCUT = 600
LASPH = True
EDIFF = 6e-07
ISMEAR = 0
SIGMA = 0.1
METAGGA = LAK
LEFG = True

       N       E                     dE             d eps       ncg     rms          rms(c)
DAV:   8     0.228783468205E+02   -0.24200E-05   -0.19119E-05  8616   0.710E-02    0.247E-03
DAV:   9     0.228783460968E+02   -0.72370E-06   -0.15407E-06  4767   0.935E-03    0.103E-03
DAV:  10     0.228783463809E+02    0.28412E-06   -0.14524E-07  3486   0.721E-03
   1 F= 0.22878346E+02 E0= 0.22879192E+02  d E =-.169164E-02

Electric field gradients (V/A^2)
---------------------------------------------------------------------
 ion       V_xx      V_yy      V_zz      V_xy      V_xz      V_yz
---------------------------------------------------------------------
   1      11.317    11.317   -22.634    -0.000     0.000    -0.000
   2      15.684    15.685   -31.369     0.000     0.000    -0.000
   3      15.684    15.685   -31.369     0.000     0.000    -0.000
```

At Ti1, atom 1 of the table, the tensor's principal values are 11.67, 11.67 and -23.35 V/Å². As 1 V/Å² is 10²⁰ V/m², Vzz = -2.335×10²¹ V/m², and η = |1.167 − (1.167)|/2.335 = 0.00. Its coupling is C_Q = eQVzz/h = 0.02418 × (247) × (-2.335) = -13.944 MHz.

| Site | Atoms | Vzz (10²¹ V/m²) | η |
| --- | --- | --- | --- |
| Ti1 | 1 | -2.335 ± 0.071 | 0.00 ± <0.01 |
| Se1 | 2 | -3.534 ± 0.397 | 0.00 ± <0.01 |

| Site | Nucleus | C_Q (MHz) | Lines with no applied or hyperfine field (MHz) |
| --- | --- | --- | --- |
| Ti1 | ⁴⁹Ti | -13.94 ± 0.43 | 1.00, 1.99, 2.99 |

## Pictures

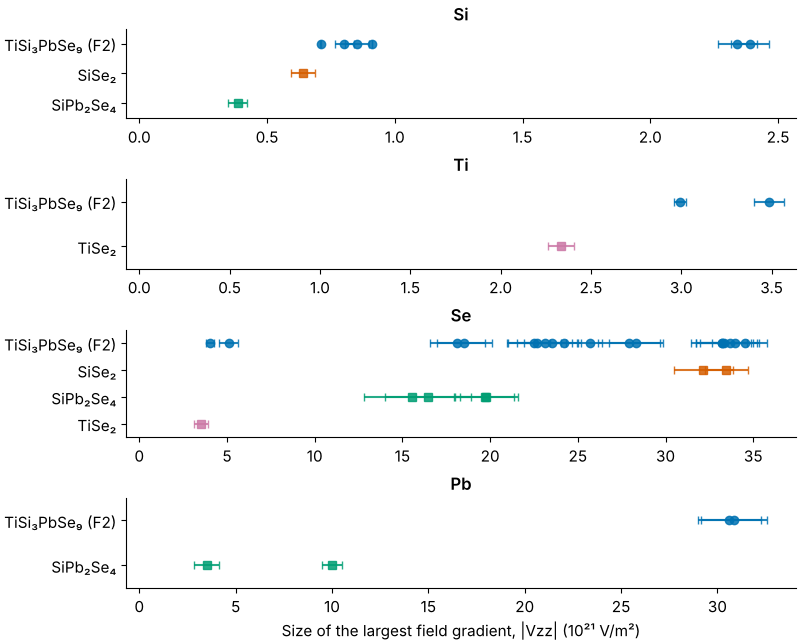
The size of the largest principal field gradient, |Vzz|, at each site of TiSi3PbSe9 (F2), as circles, and of its competing phases, as squares, in VASP's r²SCAN. A bar is the change to LAK. Each element has its own scale.

## Wall times

Each is the whole time from the start to the converged result. Like runs can differ several times over from one machine to another.

```
VASP, r²SCAN, field gradients, TiSi3PbSe9 (F2-1), 56 atoms, 600 eV, 4×2×2 k-points: 47.6 min on 16 virtual CPU cores (AMD EPYC)
VASP, LAK, field gradients, TiSi3PbSe9 (F2-1), 56 atoms, 600 eV, 4×2×2 k-points: 41.8 min on 16 virtual CPU cores (AMD EPYC)
VASP, r²SCAN, field gradients, SiSe2, 12 atoms, 600 eV, 4×4×3 k-points: 2.4 min on 16 virtual CPU cores (AMD EPYC)
VASP, LAK, field gradients, SiSe2, 12 atoms, 600 eV, 4×4×3 k-points: 1.4 min on 16 virtual CPU cores (AMD EPYC)
VASP, r²SCAN, field gradients, SiPb2Se4, 28 atoms, 600 eV, 3×3×2 k-points: 5.3 min on 16 virtual CPU cores (AMD EPYC)
VASP, LAK, field gradients, SiPb2Se4, 28 atoms, 600 eV, 3×3×2 k-points: 4.3 min on 16 virtual CPU cores (AMD EPYC)
VASP, r²SCAN, field gradients, TiSe2, 3 atoms, 600 eV, 13×13×7 k-points: 0.67 min on 16 virtual CPU cores (AMD EPYC)
VASP, LAK, field gradients, TiSe2, 3 atoms, 600 eV, 13×13×7 k-points: 0.82 min on 16 virtual CPU cores (AMD EPYC)
```

## Warnings and later runs

These are from the report's output for this calculation, and apply here too.

Warning: VASP freezes the atoms' inner shells, so their response is missing from its field gradients, and from their ±. In tests with a second program, our DFT code, freezing them usually left the gradients too small at Pb, often by more than such a ±. Any quadrupole coupling, splitting or resonance there would share that error.

Further known sources of error: the PAW files or their frozen cores.
